# Thermoelectric transport: EuAs3W3O18, polymorph S2

The bands are VASP's, in r²SCAN, with a Hubbard U where the polymorph has one.

The nominal charges in EuAs3W3O18 are Eu +3, As +5, W +6 and O -2.

## Thermoelectric transport in EuAs3W3O18 (S2)

The values are those of state S2, which stands for the polymorph. The bands, and any rates of scattering, are those of the calculation of the carriers.

### From the bands alone

The Seebeck coefficient S is the mean entropy that a carrier takes with it, over its charge. It depends on how the time between collisions changes with energy, and not on its size, so with few carriers, all of one kind, the bands nearly settle it. Rigid bands are filled to each doping. Two simple models show how much it hangs on the scattering: one time for all carriers, and a rate in proportion to the density of states, as sound waves give. σ/τ is the conductivity for each second of that one time. A mean S is tr(σS)/tr σ, in which each direction counts by its conductivity, so off-diagonal terms can put it outside the three entries shown. The second model's rate can turn the sign of S, which is that model's doing and no prediction. Where heat excites about as many carriers as the doping gives, electrons and holes cancel in S, which then hangs on the gap and on the ratio of their times.

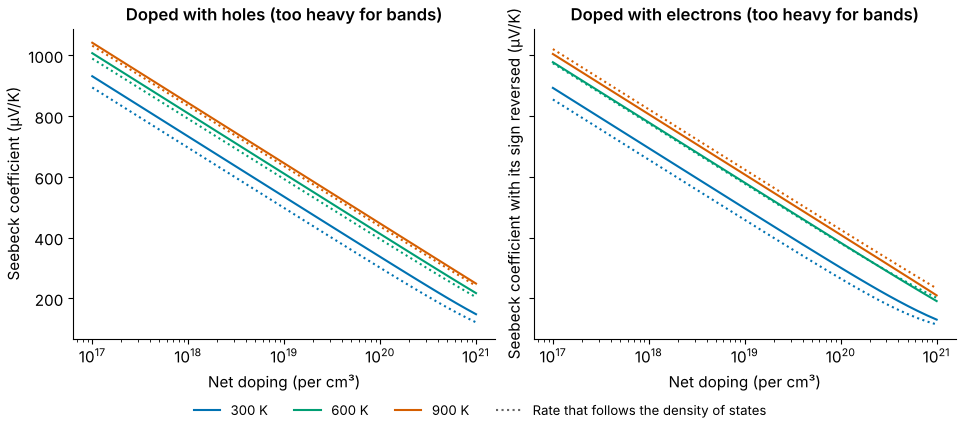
The Seebeck coefficient of EuAs3W3O18 (S2) from its bands alone, for grains side by side. Solid lines give every carrier the same time between collisions, and dotted ones a rate of scattering in proportion to the density of states. Where the carriers are too heavy for bands, the values are only formal.

With holes, which are too heavy for band transport, so that these are formal values, BoltzTraP2's sums give the following, with S in μV/K:

| T (K) | Net doping per cm³ | Fermi level into the band (eV) | S xx | S yy | S zz | Mean S | Mean S in the second model | σ/τ (S/(m s)) |
| --- | --- | --- | --- | --- | --- | --- | --- | --- |
| 300 | 10¹⁷ | −0.236 | +1003 | +915 | +953 | +932 | +895 | 1.26×10¹⁴ |
| 300 | 3×10¹⁷ | −0.208 | +908 | +820 | +858 | +837 | +800 | 3.77×10¹⁴ |
| 300 | 10¹⁸ | −0.177 | +804 | +716 | +754 | +733 | +696 | 1.26×10¹⁵ |
| 300 | 3×10¹⁸ | −0.148 | +709 | +621 | +660 | +639 | +602 | 3.77×10¹⁵ |
| 300 | 10¹⁹ | −0.117 | +606 | +518 | +556 | +535 | +498 | 1.25×10¹⁶ |
| 300 | 3×10¹⁹ | −0.089 | +511 | +423 | +462 | +440 | +404 | 3.74×10¹⁶ |
| 300 | 10²⁰ | −0.057 | +408 | +319 | +360 | +337 | +301 | 1.22×10¹⁷ |
| 300 | 3×10²⁰ | −0.027 | +316 | +224 | +271 | +244 | +210 | 3.47×10¹⁷ |
| 300 | 10²¹ | +0.011 | +219 | +120 | +186 | +148 | +121 | 9.69×10¹⁷ |
| 600 | 10¹⁷ | −0.522 | +1063 | +981 | +1028 | +1008 | +990 | 7.57×10¹³ |
| 600 | 3×10¹⁷ | −0.465 | +968 | +886 | +934 | +913 | +895 | 2.27×10¹⁴ |
| 600 | 10¹⁸ | −0.403 | +864 | +782 | +830 | +809 | +791 | 7.57×10¹⁴ |
| 600 | 3×10¹⁸ | −0.346 | +770 | +688 | +735 | +714 | +697 | 2.27×10¹⁵ |
| 600 | 10¹⁹ | −0.284 | +666 | +584 | +632 | +611 | +593 | 7.56×10¹⁵ |
| 600 | 3×10¹⁹ | −0.227 | +571 | +489 | +537 | +516 | +498 | 2.26×10¹⁶ |
| 600 | 10²⁰ | −0.164 | +467 | +386 | +433 | +413 | +395 | 7.49×10¹⁶ |
| 600 | 3×10²⁰ | −0.105 | +373 | +291 | +339 | +319 | +302 | 2.20×10¹⁷ |
| 600 | 10²¹ | −0.037 | +268 | +189 | +237 | +218 | +204 | 6.86×10¹⁷ |
| 900 | 10¹⁷ | −0.822 | +1084 | +1017 | +1054 | +1042 | +1032 | 5.75×10¹³ |
| 900 | 3×10¹⁷ | −0.736 | +990 | +922 | +959 | +947 | +938 | 1.72×10¹⁴ |
| 900 | 10¹⁸ | −0.643 | +886 | +819 | +855 | +844 | +834 | 5.75×10¹⁴ |
| 900 | 3×10¹⁸ | −0.558 | +791 | +724 | +761 | +749 | +739 | 1.72×10¹⁵ |
| 900 | 10¹⁹ | −0.464 | +687 | +620 | +657 | +645 | +636 | 5.74×10¹⁵ |
| 900 | 3×10¹⁹ | −0.379 | +593 | +526 | +562 | +550 | +541 | 1.72×10¹⁶ |
| 900 | 10²⁰ | −0.285 | +489 | +422 | +458 | +447 | +437 | 5.71×10¹⁶ |
| 900 | 3×10²⁰ | −0.198 | +394 | +327 | +363 | +352 | +343 | 1.69×10¹⁷ |
| 900 | 10²¹ | −0.099 | +289 | +224 | +259 | +249 | +241 | 5.41×10¹⁷ |

With four different tenths of the k-points left out of the fit, the mean S at 300 K and 10¹⁹ holes per cm³ is +533.1, +534.0, +535.7 and +534.1.

With electrons, which are too heavy for band transport, so that these are formal values, BoltzTraP2's sums give the following, with S in μV/K:

| T (K) | Net doping per cm³ | Fermi level into the band (eV) | S xx | S yy | S zz | Mean S | Mean S in the second model | σ/τ (S/(m s)) |
| --- | --- | --- | --- | --- | --- | --- | --- | --- |
| 300 | 10¹⁷ | −0.217 | −903 | −826 | −924 | −893 | −855 | 2.89×10¹⁴ |
| 300 | 3×10¹⁷ | −0.188 | −808 | −731 | −829 | −799 | −761 | 8.68×10¹⁴ |
| 300 | 10¹⁸ | −0.157 | −704 | −627 | −726 | −695 | −657 | 2.89×10¹⁵ |
| 300 | 3×10¹⁸ | −0.129 | −610 | −533 | −631 | −600 | −562 | 8.67×10¹⁵ |
| 300 | 10¹⁹ | −0.098 | −506 | −429 | −528 | −497 | −459 | 2.88×10¹⁶ |
| 300 | 3×10¹⁹ | −0.069 | −412 | −334 | −434 | −403 | −365 | 8.58×10¹⁶ |
| 300 | 10²⁰ | −0.036 | −310 | −231 | −334 | −301 | −265 | 2.79×10¹⁷ |
| 300 | 3×10²⁰ | −0.004 | −222 | −138 | −249 | −213 | −182 | 7.82×10¹⁷ |
| 300 | 10²¹ | +0.041 | −136 | −46 | −179 | −130 | −114 | 2.19×10¹⁸ |
| 600 | 10¹⁷ | −0.484 | −984 | −896 | −1003 | −978 | −974 | 2.20×10¹⁴ |
| 600 | 3×10¹⁷ | −0.427 | −889 | −802 | −908 | −883 | −880 | 6.59×10¹⁴ |
| 600 | 10¹⁸ | −0.365 | −785 | −698 | −804 | −779 | −776 | 2.20×10¹⁵ |
| 600 | 3×10¹⁸ | −0.308 | −691 | −603 | −710 | −685 | −681 | 6.59×10¹⁵ |
| 600 | 10¹⁹ | −0.246 | −587 | −500 | −606 | −581 | −578 | 2.19×10¹⁶ |
| 600 | 3×10¹⁹ | −0.188 | −492 | −405 | −511 | −487 | −484 | 6.57×10¹⁶ |
| 600 | 10²⁰ | −0.125 | −389 | −301 | −408 | −383 | −382 | 2.17×10¹⁷ |
| 600 | 3×10²⁰ | −0.065 | −296 | −208 | −313 | −290 | −292 | 6.40×10¹⁷ |
| 600 | 10²¹ | +0.010 | −196 | −107 | −208 | −191 | −202 | 2.03×10¹⁸ |
| 900 | 10¹⁷ | −0.763 | −1008 | −935 | −1009 | −1005 | −1021 | 1.97×10¹⁴ |
| 900 | 3×10¹⁷ | −0.678 | −914 | −840 | −914 | −910 | −926 | 5.91×10¹⁴ |
| 900 | 10¹⁸ | −0.585 | −810 | −736 | −810 | −806 | −823 | 1.97×10¹⁵ |
| 900 | 3×10¹⁸ | −0.499 | −715 | −642 | −715 | −712 | −728 | 5.91×10¹⁵ |
| 900 | 10¹⁹ | −0.406 | −611 | −538 | −612 | −608 | −624 | 1.97×10¹⁶ |
| 900 | 3×10¹⁹ | −0.320 | −517 | −443 | −517 | −513 | −530 | 5.90×10¹⁶ |
| 900 | 10²⁰ | −0.226 | −413 | −340 | −413 | −410 | −427 | 1.96×10¹⁷ |
| 900 | 3×10²⁰ | −0.137 | −318 | −245 | −317 | −315 | −333 | 5.82×10¹⁷ |
| 900 | 10²¹ | −0.031 | −213 | −143 | −207 | −210 | −233 | 1.88×10¹⁸ |

With four different tenths of the k-points left out of the fit, the mean S at 300 K and 10¹⁹ electrons per cm³ is −496.8, −496.8, −496.8 and −497.0.

### Limits

The error bar on a Seebeck coefficient from the bands alone is its largest change when a tenth of the k-points is left out of the fit. That covers the sampling alone, and not the functional or the model. These Seebeck coefficients rest on the first bands, so they're less sure than their bars. Spin–orbit coupling is left out of S2, though heavy elements make up much of a band edge in the run that relaxed the cell, so that side's mass is uncertain. U − J is 7.5 eV on Eu f, as fixed by matching HSE06's gap in this compound. The moments were started opposed, as in the lowest of the calculated orders, and the cell ended with 0.0 μB. That state is kept at every temperature. Spin–orbit coupling is left out, though it's strong in the open f shell of Eu. So the moments are of spin alone, and wherever f states carry the current these values may be off by far more than their error bars. Any open shell's filling is the one in which the run settled, and wasn't compared with others. No power factor is given. Moments that heat has disordered would scatter the carriers and change their bands, which this calculation leaves out. The holes are so heavy that they may hop, and the Seebeck coefficient of a band then doesn't apply. The electrons are so heavy that they may hop, and the Seebeck coefficient of a band then doesn't apply. The bands are taken as rigid, and as they are at 0 K. Whether the crystal can be doped so far, or survives these temperatures, isn't decided here.
